# The statistical mechanics of Ba5VSe4N2

The nominal charges in Ba5VSe4N2 are Ba +2, V +4, Se -2 and N -3. This works out the orderings within each of its polymorphs, which polymorph is lowest at each temperature, and whether it would split into other compounds. These energies come from a learned interatomic potential, not from DFT, and are for static structures at zero pressure. Heights are in meV per atom above the lowest state that the search found. A structure is given by its space group, its conventional cell in Å and degrees, and one atom of each site, with its Wyckoff position and fractional coordinates. Wave vectors and meshes refer to the primitive cell that was calculated, which isn't always the one printed. An atom's neighbours are those within 1.2 times the distance of its nearest, with each distance scaled by the two atoms' covalent radii, and any within the sum of those radii.

## Exchanges

The energy in eV to exchange two atoms and relax, from the cheapest to the dearest exchange tried:
In S1, in a cell of 48 atoms: N with Se, 1.32 to 4.28; V with Ba, 4.75 to 6.53.
In S2, in a cell of 48 atoms: N with Se, 0.69 to 4.15; V with Ba, 4.01 to 6.28.
In S3, in a cell of 48 atoms: N with Se, 1.21 to 4.14; V with Ba, 4.01 to 6.47.
In S4, in a cell of 48 atoms: N with Se, 0.99 to 4.47; V with Ba, 3.96 to 6.12.
In S5, in a cell of 48 atoms: N with Se, 1.85 to 4.56; V with Ba, 4.07 to 6.26.
In S6, in a cell of 48 atoms: N with Se, 1.70 to 4.34; V with Ba, 0.01 to 6.10.
In S7, in a cell of 48 atoms: N with Se, 0.46 to 3.10; V with Ba, 4.00 to 6.04.
In S8, in a cell of 48 atoms: N with Se, 0.78 to 4.85; V with Ba, 2.00 to 6.18.
In S9, in a cell of 48 atoms: N with Se, 1.38 to 4.48; V with Ba, 3.21 to 6.09.
In S10, in a cell of 48 atoms: N with Se, 0.51 to 4.38; V with Ba, 2.42 to 6.39.
In S11, in a cell of 48 atoms: N with Se, -0.44 to 4.52; V with Ba, 4.14 to 7.21.
In S12, in a cell of 48 atoms: N with Se, 2.01 to 4.39; V with Ba, 3.38 to 6.59.

## Competing phases

79 phases of these elements were relaxed in the same potential. They are known or predicted structures, some with an element swapped. The lowest mixture of them with the composition Ba5VSe4N2, by shares of the atoms, with formation energies in eV per atom:
0.2500 of Ba2VN3 (Cmce), -1.1158
0.0833 of VN (P-6m2), -1.1751
0.6667 of BaSe (Fm-3m), -2.3962
The mixture's formation energy is -1.9743 and that of the lowest state of Ba5VSe4N2 is -1.8350 eV per atom, so the crystal lies 139.4 meV/atom above the mixture at 0 K, without zero-point energy. At 0 K in this potential, Ba5VSe4N2 is unstable against decomposition into Ba2VN3, VN and BaSe. A competing phase that the list lacks would raise that height.

Other phases, with the space group that each started in, its formation energy in eV per atom and its height in meV per atom above that mixture's plane, which isn't unique, as the mixture has fewer phases than elements:
V2N (P-31m) -0.980, 0
V2N (Pbcn) -0.978, +2
V3N2 (R-3c) -1.018, +40
BaVN2 (Cmce) -1.066, +65
V4N3 (I4/mmm) -1.018, +73
Ba2VN3 (Cmcm) -1.038, +77
Ba6Se5 (C2/m) -2.135, +81
Ba4Se3 (R-3m) -1.995, +118
Ba4VN4 (P-1) -0.885, +146
Ba3VN3 (P63/m) -0.868, +147
Ba3V2N4 (Pnna) -0.902, +148
Ba3V2N4 (Imma) -0.887, +163
Ba5VN5 (C2/m) -0.822, +219
V5N6 (P63/mcm) -0.939, +289
V4N5 (I4/m) -0.888, +352
Ba2N (R-3m) -0.500, +361
V8N (P42/mnm) -0.342, +377
Ba3N (P63/mcm) -0.368, +381
BaV2N4 (Pa-3) -0.830, +403
Ba (Im-3m) 0.000, +412
Ba (Cmcm) 0.000, +412
Ba (Fm-3m) 0.014, +426
V32N3 (P2/m) -0.258, +432
Ba3N2 (Ia-3) -0.446, +505
Ba3N2 (C2/m) -0.438, +514
Ba3N2 (R-3c) -0.433, +518
V (Im-3m) 0.000, +589
BaN (C2/m) -0.469, +617
BaN (P-1) -0.434, +652
Ba2VSe3 (Pnma) -1.747, +679
V (Fm-3m) 0.234, +824
BaN2 (C2/c) -0.472, +840
BaN2 (I4/mmm) -0.467, +844
V (P63/mmc) 0.262, +852
Ba2Se3 (P-1) -1.866, +927
Ba2VSe4 (P21/m) -1.673, +1032
V2Se (C2/m) -0.567, +1286
BaSe2 (I4/mcm) -1.650, +1408
BaVSe3 (Cmc21) -1.418, +1411
BaSe2 (C2/c) -1.646, +1412
BaVSe3 (C2221) -1.415, +1413
BaVSe3 (P63/mmc) -1.395, +1434
Ba3V2Se8 (R-3m) -1.426, +1455
V5Se4 (I4/m) -0.766, +1509
BaN6 (P21/m) -0.018, +1550
V9Se8 (P1) -0.782, +1592
VSe (P63/mmc) -0.818, +1668
N2 (P213) 0.000, +1761
N2 (Pa-3) 0.000, +1761
N2 (P42/mnm) 0.000, +1761
N2 (R-3c) 0.002, +1763
VSe (Fm-3m) -0.706, +1779
V3Se4 (C2/m) -0.907, +1849
V3Se4 (P63/m) -0.872, +1884
V2Se3 (P-1) -0.874, +1990
V2Se3 (P21/m) -0.866, +1998
V2Se3 (R-3) -0.848, +2016
V2Se3 (P-31c) -0.848, +2016
V5Se8 (C2/m) -0.858, +2064
BaSe3 (P-421m) -1.273, +2116
BaSe3 (P21212) -1.221, +2168
VSe2 (P-3m1) -0.780, +2337
VSe2 (R3m) -0.772, +2344
VSe2 (P-6m2) -0.772, +2345
VSe2 (C2221) -0.733, +2384
VSe3 (P21/m) -0.568, +2865
VSe3 (P21/m) -0.551, +2882
VSe4 (C2/c) -0.487, +3136
V2Se9 (C2/c) -0.466, +3226
V2Se9 (P-1) -0.466, +3226
VSe5 (Cmcm) -0.380, +3368
Se (P3221) 0.000, +4381
Se (P3121) 0.000, +4381
Se (P21/c) 0.020, +4401

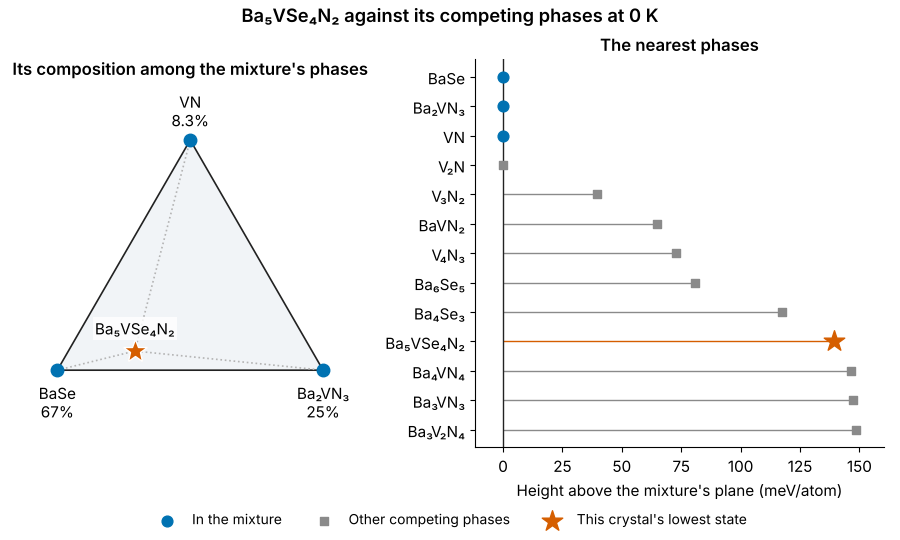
At 0 K the lowest state of Ba5VSe4N2 lies 139.4 meV/atom above the lowest mixture of the competing phases that were tried, which by shares of the atoms is 67% BaSe, 25% Ba2VN3 and 8.3% VN. On the right, the lowest form of each nearby phase is set against a plane through the mixture's energies. With fewer phases than elements that plane isn't unique, so the other phases' heights depend on its choice.

## The polymorphs against temperature

A polymorph is one ordered structure, or one framework with all its orderings, and states of nearly the same structure count as one. Its free energy is its static energy, with the free energy of its own orderings if it has any, plus harmonic vibrations, which for a framework are interpolated between those of up to three orderings. The symmetry copies of a framework's lowest ordering don't count as entropy in it. Polymorphs don't mix: at each temperature the crystal takes the one of lowest free energy. The harmonic estimate flatters floppy frameworks, above all when hot, and knows nothing of melting. Orderings are worked out for only a few frameworks at most, so any other polymorph has no entropy of mixing, and its free energy is an upper bound.

The polymorphs in order of free energy at 300 K, with the space group (at a tolerance of its own, so it can differ from the other tables') and the volume in Å³/atom of the lowest state, and the energy in meV per atom above the products: static, and then the free energy at 100, 300, 600 and 900 K:
S1, P21, 29.23: +139.4; +134.8, +131.7, +125.7, +119.4
S3, C2, 29.34: +142.8; +137.6, +133.5, +125.9, +118.0 (its lowest state is S2)
S4, C2, 29.18: +144.7; +140.7, +138.4, +133.7, +128.7
S6, P1, 29.47: +146.3; +141.8, +138.5, +132.3, +125.7
S7, P1, 29.29: +146.4; +142.5, +139.8, +134.5, +129.0
S9, C2, 29.28: +146.6; +142.4, +139.9, +134.8, +129.4
S8, P1, 29.43: +146.5; +142.7, +140.4, +135.8, +130.9
S5, Cc, 29.27: +146.2; +142.5, +140.4, +136.1, +131.5
S10, P1, 29.43: +147.3; +143.7, +141.1, +136.1, +130.8
S12, C2, 29.61: +149.2; +144.8, +141.6, +135.5, +129.1
S11, P1, 29.41: +148.7; +144.5, +141.8, +136.4, +130.7
S15, P1, 29.47: +150.6; +146.4, +143.5, +137.8, +131.8
S19, C2/m, 31.84: +151.9; +148.2, +143.6, +136.1, +128.4
S22, P1, 29.85: +152.3; +147.8, +144.3, +137.7, +130.8
S25, P1, 29.73: +153.7; +149.1, +145.2, +138.1, +130.7
S105, Pm, 31.82: +174.7; +171.3, +167.2, +160.3, +153.3

Would Ba5VSe4N2 split into other compounds? At each temperature in K, its lowest polymorph, that polymorph's free energy in meV per atom above the products', so that it splits where this is positive, and the reaction:
0 (static): S1, +139.4; 2 Ba5VSe4N2 → Ba2VN3 + VN + 8 BaSe
100: S1, +134.8; 2 Ba5VSe4N2 → VN + 8 BaSe + Ba2VN3
200: S1, +133.4; 2 Ba5VSe4N2 → VN + 8 BaSe + Ba2VN3
300: S1, +131.7; 2 Ba5VSe4N2 → VN + 8 BaSe + Ba2VN3
450: S1, +128.8; 2 Ba5VSe4N2 → VN + 8 BaSe + Ba2VN3
600: S1, +125.7; 2 Ba5VSe4N2 → VN + 8 BaSe + Ba2VN3
750: S3, +122.0; 2 Ba5VSe4N2 → VN + 8 BaSe + Ba2VN3
900: S3, +118.0; 2 Ba5VSe4N2 → VN + 8 BaSe + Ba2VN3

In this potential, at 100, 200, 300, 450, 600, 750 and 900 K Ba5VSe4N2 is unstable, and would split into Ba2VN3, BaSe and VN. The products are the lowest mixture of the competing phases at each temperature, as ordered harmonic solids or ideal gases at 1 bar. There are no liquids, so a temperature at which a gas appears is rough. They form no solid solutions, which flatters a hot crystal. Nothing here says how fast it would split.

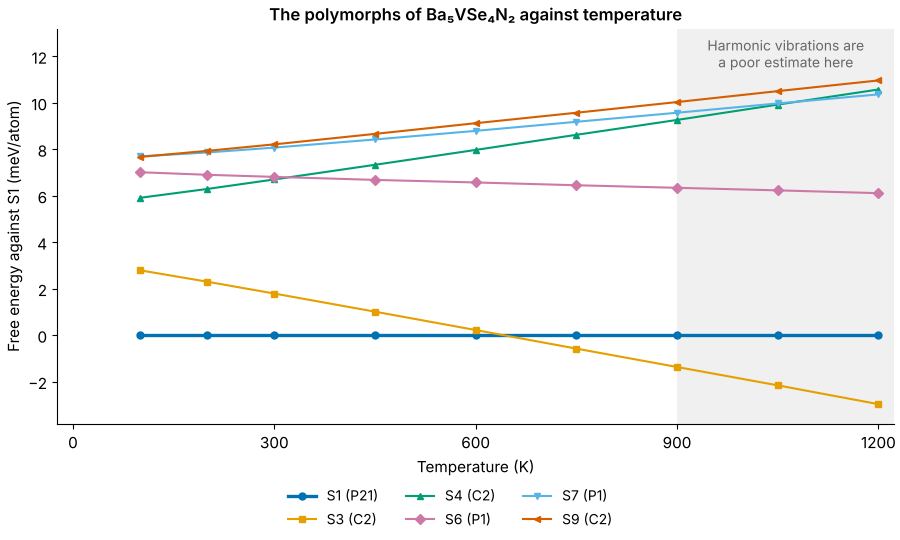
The free energies of the 6 polymorphs that come nearest to the lowest at some temperature up to 900 K, each with harmonic vibrations and any orderings of its own. The lowest is S1 from 100 to 600 K and S3 from 750 to 900 K. The next is S3 at 300 K, 1.8 meV/atom higher, and S1 at 900 K, 1.4 meV/atom higher.

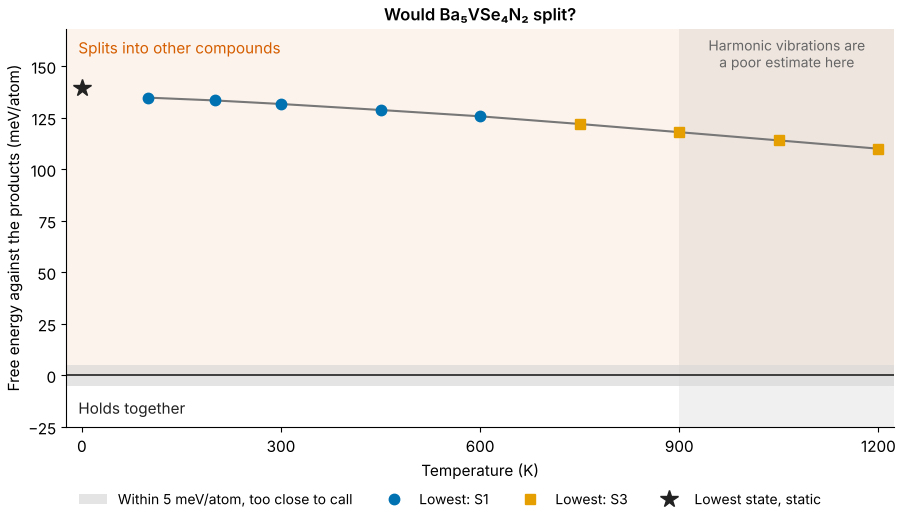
The free energy of the lowest polymorph against the lowest products at each temperature, in the learned potential with harmonic vibrations on both sides. It lies at +131.7 meV/atom at 300 K and +118.0 at 900 K. The products are Ba2VN3, BaSe and VN at 300 K, and the same at 900 K. They form no solid solutions, and nothing is allowed to melt.
